# Phonon polaritons: CaTi2V4O15, polymorph S12

The nominal charges in CaTi2V4O15 are Ca +2, Ti +4, V +5 and O -2.

The modes are from r²SCAN+rVV10, and the response to a field from r²SCAN, in our DFT code.

Light and a polar vibration of the same frequency mix into a phonon polariton. Its wave vector is k = 2πν√ε(ν), where ε(ν) is ε∞ plus each mode's S/(ν₀² − ν²). The strengths S follow from the Born charges and the modes, and are printed in the log of the infrared spectrum.

With ε∞ of 4.566, 4.706 and 3.772 along x, y and z, and without damping, these give the following. A dash marks a negative permittivity, at which no wave travels. Only the diagonal is used, which is approximate in a crystal of this low symmetry.

| cm⁻¹ | ε xx | ε yy | ε zz | k/2π along x, y, z's fields (cm⁻¹) |
| --- | --- | --- | --- | --- |
| 15.4 | 23.86 | 25.74 | 8.74 | 75 78 46 |
| 30.4 | 24.24 | 26.10 | 8.78 | 150 155 90 |
| 45.4 | 24.94 | 26.78 | 8.87 | 227 235 135 |
| 60.4 | 26.05 | 28.07 | 9.01 | 308 320 181 |
| 75.4 | 27.96 | 31.47 | 9.30 | 399 423 230 |
| 90.4 | 31.04 | -2.25 | 9.13 | 504 – 273 |
| 105.4 | 32.97 | 24.96 | 9.60 | 605 527 327 |
| 120.4 | 46.34 | 28.12 | 10.21 | 820 638 385 |
| 135.4 | 40.44 | 31.56 | 10.04 | 861 761 429 |
| 150.4 | -17.52 | 87.85 | 11.21 | – 1410 504 |
| 165.4 | 158.76 | 27.41 | 46.77 | 2084 866 1131 |
| 180.4 | 26.92 | 48.66 | 13.94 | 936 1258 674 |
| 195.4 | 65.11 | 45.86 | 11.54 | 1577 1323 664 |
| 210.4 | -171.85 | 67.91 | 6.75 | – 1734 547 |
| 225.4 | -133.83 | 21.20 | -739.31 | – 1038 – |
| 240.4 | 22.59 | 178.01 | 47.24 | 1143 3207 1652 |
| 255.4 | 0.38 | -128.72 | 6.65 | 157 – 658 |
| 270.4 | 7.25 | 19.45 | 4.27 | 728 1192 558 |
| 285.4 | -6.08 | -60.12 | 2.46 | – – 447 |
| 300.4 | -8.58 | -19.41 | 4.99 | – – 671 |
| 315.4 | 5.84 | -0.07 | 7.09 | 762 – 840 |
| 330.4 | 14.24 | -11.22 | 10.17 | 1247 – 1054 |
| 345.4 | -81.35 | -8.88 | -68.52 | – – – |
| 360.4 | 18.97 | -10.53 | 10.12 | 1570 – 1146 |
| 375.4 | 350.00 | 8.31 | 10.92 | 7023 1082 1240 |
| 390.4 | -21.19 | -14.64 | 12.28 | – – 1368 |
| 405.4 | -6.85 | 4.39 | 32.77 | – 850 2321 |
| 420.4 | 2.29 | -16.23 | 9.21 | 636 – 1276 |
| 435.4 | -6.31 | -15.92 | -60.20 | – – – |
| 450.4 | 0.15 | -5.36 | -5.11 | 177 – – |
| 465.4 | 1.79 | -2.74 | -1.33 | 622 – – |
| 480.4 | 2.96 | -0.68 | 0.39 | 827 – 301 |
| 495.4 | 3.93 | 0.75 | 1.43 | 982 429 593 |
| 510.4 | 4.78 | 1.90 | 2.16 | 1115 704 751 |
| 525.4 | 5.57 | 2.90 | 2.72 | 1241 894 867 |
| 540.4 | 6.40 | 3.81 | 3.21 | 1367 1055 968 |
| 555.4 | 7.89 | 4.69 | 3.99 | 1561 1203 1109 |
| 570.4 | 7.39 | 5.91 | 3.64 | 1550 1387 1089 |
| 585.4 | 8.43 | 6.29 | 4.07 | 1699 1468 1180 |
| 600.4 | 9.46 | 7.26 | 4.42 | 1847 1618 1263 |
| 615.4 | 10.71 | 8.31 | 4.82 | 2014 1774 1350 |
| 630.4 | 12.46 | 9.54 | 5.37 | 2226 1947 1461 |
| 645.4 | 16.39 | 11.04 | 6.89 | 2613 2145 1694 |
| 660.4 | 6.27 | 13.01 | 1.04 | 1653 2382 673 |
| 675.4 | 14.76 | 15.84 | 4.26 | 2595 2688 1395 |
| 690.4 | 19.96 | 20.53 | 5.00 | 3085 3128 1543 |
| 705.4 | 29.38 | 31.97 | 5.53 | 3824 3989 1658 |
| 720.4 | 86.86 | 21.41 | 6.16 | 6714 3333 1788 |
| 735.4 | 17.68 | 452.54 | 6.71 | 3092 15644 1905 |
| 750.4 | 170.13 | 127.32 | 9.81 | 9788 8467 2351 |
| 765.4 | -69.91 | -52.62 | 6.04 | – – 1882 |
| 780.4 | -27.49 | -23.90 | 7.51 | – – 2139 |
| 795.4 | -16.49 | -14.85 | 8.78 | – – 2357 |
| 810.4 | -11.16 | -10.13 | 10.54 | – – 2631 |
| 825.4 | -7.89 | -6.58 | 13.56 | – – 3040 |
| 840.4 | -5.44 | -8.83 | 20.52 | – – 3807 |
| 855.4 | -1.98 | -5.26 | 56.99 | – – 6458 |
| 870.4 | -6.16 | -3.87 | -42.14 | – – – |
| 885.4 | -3.64 | -2.84 | -12.01 | – – – |
| 900.4 | -2.53 | -1.86 | -5.47 | – – – |
| 915.4 | -1.69 | -4.13 | -2.39 | – – – |
| 930.4 | -0.65 | -1.43 | 0.11 | – – 312 |
| 945.4 | -1.63 | -0.81 | -0.80 | – – – |
| 960.4 | -0.65 | -0.28 | 1.57 | – – 1205 |
| 975.4 | -0.03 | 0.37 | 5.52 | – 595 2292 |
| 990.4 | -0.49 | -42.62 | -10.23 | – – – |
| 1005.4 | 0.22 | -0.22 | -1.52 | 470 – – |
| 1020.4 | 0.57 | 0.30 | 0.54 | 772 563 751 |
| 1035.4 | 0.60 | 0.62 | -1.90 | 803 812 – |
| 1050.4 | 0.93 | 0.86 | 0.15 | 1011 973 404 |
| 1065.4 | 1.13 | 1.06 | 0.70 | 1133 1098 889 |
| 1080.4 | 1.31 | 1.24 | 1.04 | 1236 1205 1101 |
| 1095.4 | 1.47 | 1.41 | 1.29 | 1326 1299 1245 |
| 1110.4 | 1.61 | 1.55 | 1.49 | 1408 1384 1357 |
| 1125.4 | 1.74 | 1.69 | 1.66 | 1484 1463 1450 |
| 1140.4 | 1.86 | 1.81 | 1.80 | 1555 1536 1531 |
| 1155.4 | 1.97 | 1.93 | 1.92 | 1622 1604 1603 |
| 1170.4 | 2.08 | 2.04 | 2.03 | 1686 1670 1669 |
| 1185.4 | 2.17 | 2.13 | 2.13 | 1747 1732 1730 |
| 1200.4 | 2.26 | 2.23 | 2.21 | 1805 1792 1786 |
| 1215.4 | 2.35 | 2.32 | 2.29 | 1861 1849 1840 |
| 1230.4 | 2.42 | 2.40 | 2.36 | 1916 1905 1891 |
| 1245.4 | 2.50 | 2.47 | 2.43 | 1969 1959 1940 |
| 1260.4 | 2.57 | 2.55 | 2.49 | 2020 2012 1987 |
| 1275.4 | 2.63 | 2.62 | 2.54 | 2070 2063 2033 |
| 1290.4 | 2.70 | 2.68 | 2.59 | 2119 2113 2077 |
| 1305.4 | 2.76 | 2.74 | 2.64 | 2167 2162 2120 |

Where some of the whole tensor's principal values are negative and others positive the crystal is hyperbolic, and guides light on cones. These are the ranges over which the number of negative values stays the same, leaving out those narrower than 3 cm⁻¹:

| From (cm⁻¹) | To (cm⁻¹) | Signs |
| --- | --- | --- |
| 144 | 151 | one principal value negative |
| 151 | 155 | one principal value negative |
| 166 | 170 | one principal value negative |
| 207 | 214 | one principal value negative |
| 215 | 222 | one principal value negative |
| 225 | 231 | two negative |
| 232 | 241 | one principal value negative |
| 242 | 247 | two negative |
| 247 | 250 | all three negative |
| 251 | 258 | two negative |
| 264 | 268 | one principal value negative |
| 280 | 290 | two negative |
| 290 | 298 | one principal value negative |
| 298 | 306 | two negative |
| 308 | 315 | one principal value negative |
| 319 | 336 | one principal value negative |
| 341 | 345 | one principal value negative |
| 348 | 352 | one principal value negative |
| 359 | 367 | one principal value negative |
| 376 | 384 | one principal value negative |
| 384 | 401 | two negative |
| 401 | 411 | one principal value negative |
| 411 | 417 | two negative |
| 417 | 422 | two negative |
| 423 | 428 | all three negative |
| 431 | 434 | two negative |
| 434 | 445 | all three negative |
| 445 | 457 | two negative |
| 458 | 477 | two negative |
| 477 | 487 | one principal value negative |
| 655 | 662 | one principal value negative |
| 724 | 732 | one principal value negative |
| 736 | 743 | one principal value negative |
| 754 | 834 | two negative |
| 836 | 862 | two negative |
| 862 | 910 | all three negative |
| 913 | 924 | all three negative |
| 924 | 938 | two negative |
| 939 | 948 | all three negative |
| 948 | 968 | two negative |
| 968 | 984 | one principal value negative |
| 985 | 990 | one principal value negative |
| 990 | 1010 | two negative |
| 1010 | 1022 | one principal value negative |
| 1031 | 1048 | one principal value negative |

A flat face binds a surface polariton near where ε rises through −1, and a small sphere resonates where it rises through −2. Taking each axis as if it were isotropic, and leaving out crossings that lie within 1 cm⁻¹ of a mode with strength along that axis:

| Axis | ε = −1 (cm⁻¹) | ε = −2 (cm⁻¹) |
| --- | --- | --- |
| x | 153, 170, 238, 255, 261, 288, 304, 338, 418, 431, 443, 658, 731, 857, 927, 953, 988 | 153, 169, 238, 254, 261, 288, 303, 338, 417, 430, 440, 658, 731, 855, 910, 943, 987 |
| y | 90, 159, 224, 268, 306, 315, 337, 351, 367, 400, 422, 428, 478, 717, 743, 833, 908, 940, 997 | 90, 159, 224, 268, 306, 315, 337, 351, 366, 399, 422, 428, 470, 717, 743, 833, 898, 922, 994 |
| z | 167, 188, 209, 232, 250, 261, 282, 337, 346, 369, 419, 428, 468, 659, 756, 924, 945, 1009, 1038 | 167, 188, 209, 232, 249, 260, 282, 337, 369, 419, 428, 461, 658, 755, 918, 942, 1003, 1035 |

With a break of under 0.5 cm⁻¹ taken as none, the widest band in which ε is under −1 is 760.4–857.0 cm⁻¹ along x, 753.8–833.4 cm⁻¹ along y and 862.4–924.3 cm⁻¹ along z. Such a band can end within 1 cm⁻¹ of a mode, and so at a crossing that the table leaves out.

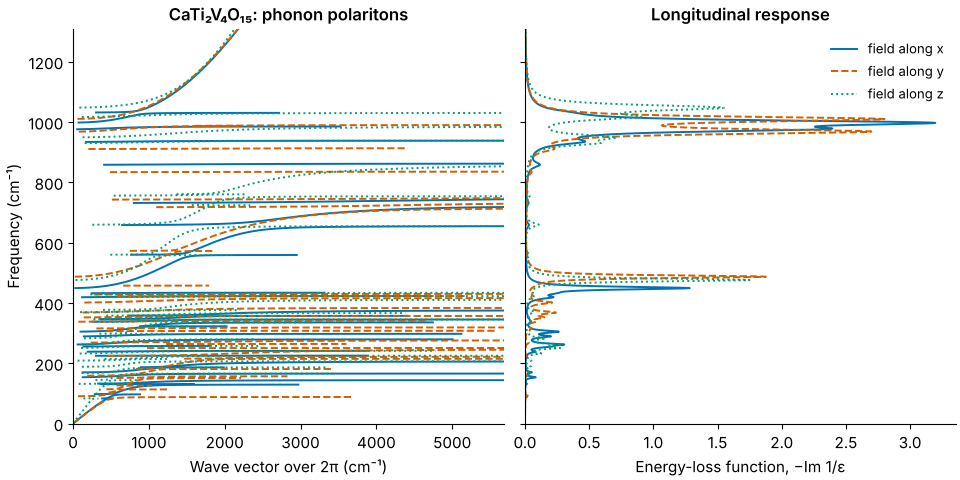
Left: the dispersion of light in polymorph S12 of CaTi2V4O15, without damping, for a field along each Cartesian axis. No wave travels where a curve is missing. Right: the energy-loss function with the assumed widths, which peaks at the longitudinal frequencies.

The widest ranges over which it is hyperbolic without a break, on a grid with steps of 0.22 cm⁻¹, are 754–862, 445–487 and 376–417 cm⁻¹.
